# Surface energies, cleavage and equilibrium shape: MgTiH2N, polymorph S1

The nominal charges in MgTiH2N are Mg +2, Ti +3, H -1 and N -3.

## Set-up

The slabs are cut from polymorph S1, as DFT relaxed it. Miller indices refer to the conventional Cc cell with a = 9.059, b = 5.231 and c = 22.662 Å, α = 90.0°, β = 97.7° and γ = 90.0°.

A face's energy γ is what it costs to make a unit of its area, found from a slab with two faces: γ = (E_slab − N e_crystal)/2A, where the slab has N atoms and A is the area of one side. It sets which faces a crystal shows, where it cleaves, and how much small particles or thin films pay for their surface.

The many faces and cuts are ranked first in PET-MAD, an open machine-learned potential trained on r²SCAN, with the D3 dispersion correction added. The faces tried are the lattice's densest planes and those whose planes of atoms lie furthest apart. Each is cut between every two planes of atoms, through a plane whose atoms can be shared between the two sides, and along the path that breaks the weakest bonds, which needn't be flat. Every slab has the crystal's own composition. The lowest cuts are relaxed with their middle held, first in their own symmetry and then after a random shake of 0.1 Å.

## The ranking in PET-MAD

| Face | Spacing of lattice planes (Å) | Widest empty space between planes of atoms (Å) | Faces of its kind, with their opposites |
| --- | --- | --- | --- |
| (001) | 22.46 | 1.80 | 2 |
| (110) | 4.52 | 0.15 | 4 |
| (2 0 −1) | 4.52 | 0.15 | 2 |
| (1 1 −1) | 4.49 | 0.24 | 4 |
| (100) | 4.49 | 0.34 | 2 |
| (111) | 4.38 | 0.27 | 4 |
| (1 0 −1) | 4.37 | 0.31 | 2 |
| (1 1 −2) | 4.29 | 0.29 | 4 |
| (201) | 4.29 | 0.22 | 2 |
| (112) | 4.10 | 0.18 | 4 |
| (3 0 −1) | 1.51 | 1.30 | 2 |
| (3 3 −1) | 1.51 | 1.30 | 4 |
| (010) | 2.62 | 0.70 | 2 |
| (3 1 −1) | 2.62 | 0.70 | 4 |

(3 0 −1), (3 3 −1), (010) and (3 1 −1) gave no usable slab, being too large or rejected as below.

For the cuts that were relaxed the program returned the following, with energies in J/m². Each relaxation has at most 90 steps, and a shake is kept only if it gains over 0.02 J/m² and 4%. A result is rejected if an atom moves over 3 Å, atoms come too close, the slab swells by 2.4 Å or its surface energy falls below −0.03 J/m², which may also drop a real reconstruction. Broken bonds are counted for one surface cell, whose area is given. A bond's cutoff is put in the widest gap among that pair's distances in the crystal, between 1.15 and 1.4 times the shortest, which gives 2.36 Å for Mg–H, 2.74 Å for Mg–N, 2.66 Å for Ti–N, 2.38 Å for Ti–H and 3.76 Å for Ti–Ti.

| Face | Atoms | Area (Å²) | Like sides | Broken bonds | Largest move (Å) | As cut | Relaxed | Shaken |
| --- | --- | --- | --- | --- | --- | --- | --- | --- |
| (001) | 60 | 23.7 | no | 1 Mg–H | 0.42 | 0.449 | 0.288 | 0.288 |
| (001) | 120 | 47.4 | no | 4 Mg–H | 1.42 | 0.857 | 0.564 | 0.564 |
| (001) | 60 | 23.7 | no | 3 Ti–H | 0.36 | 1.044 | 0.803 | 0.803 |
| (112) | 180 | 129.8 | no | 14 Mg–H, 4 Mg–N, 12 Ti–N, 20 Ti–Ti, 4 Ti–H | 2.42 | 2.435 | 1.976 | 1.976 |
| (112) | 180 | 129.8 | no | 13 Ti–N, 6 Mg–N, 12 Mg–H, 21 Ti–Ti, 4 Ti–H | 1.02 | 2.572 | 2.004 | 2.004 |
| (1 0 −1) | 180 | 121.7 | no | 14 Mg–H, 4 Ti–H, 20 Ti–Ti, 12 Ti–N, 4 Mg–N | 1.26 | 2.589 | 2.004 | 2.004 |
| (1 0 −1) | 180 | 121.7 | no | 12 Mg–H, 4 Ti–H, 20 Ti–Ti, 12 Ti–N, 4 Mg–N | 1.06 | 2.470 | 2.012 | 2.011 |
| (1 1 −2) | 180 | 123.9 | no | 13 Mg–H, 4 Ti–H, 20 Ti–Ti, 12 Ti–N, 4 Mg–N | 1.06 | 2.479 | 2.015 | 2.015 |
| (1 1 −2) | 180 | 123.9 | no | 14 Mg–H, 4 Ti–H, 12 Ti–N, 20 Ti–Ti, 4 Mg–N | 1.26 | 2.555 | 2.020 | 2.020 |
| (1 1 −2) | 180 | 123.9 | no | 12 Mg–H, 4 Ti–H, 20 Ti–Ti, 12 Ti–N, 5 Mg–N | 1.05 | 2.520 | 2.021 | 2.021 |
| (100) | 180 | 118.5 | no | 12 Mg–H, 4 Mg–N, 12 Ti–N, 20 Ti–Ti, 4 Ti–H | 1.30 | 2.557 | 2.024 | 2.024 |
| (1 1 −1) | 180 | 118.5 | no | 12 Mg–H, 4 Ti–H, 20 Ti–Ti, 12 Ti–N, 4 Mg–N | 1.44 | 2.567 | 2.033 | 2.033 |
| (100) | 180 | 118.5 | no | 12 Mg–H, 4 Mg–N, 12 Ti–N, 20 Ti–Ti, 4 Ti–H | 1.45 | 2.575 | 2.035 | 2.035 |
| (111) | 180 | 121.7 | no | 13 Mg–H, 4 Mg–N, 12 Ti–N, 20 Ti–Ti, 4 Ti–H | 1.27 | 2.538 | 2.038 | 2.038 |
| (111) | 180 | 121.7 | no | 13 Mg–H, 4 Mg–N, 12 Ti–N, 20 Ti–Ti, 4 Ti–H | 1.40 | 2.566 | 2.049 | 2.049 |
| (1 1 −1) | 180 | 118.5 | no | 12 Mg–H, 4 Ti–H, 20 Ti–Ti, 12 Ti–N, 4 Mg–N | 1.10 | 2.516 | 2.051 | 2.051 |
| (1 1 −1) | 180 | 118.5 | no | 12 Mg–H, 4 Ti–H, 20 Ti–Ti, 12 Ti–N, 4 Mg–N | 1.11 | 2.516 | 2.051 | 2.051 |
| (201) | 180 | 123.9 | no | 12 Mg–H, 5 Mg–N, 13 Ti–N, 21 Ti–Ti, 4 Ti–H | 1.31 | 2.616 | 2.052 | 2.052 |
| (111) | 180 | 121.7 | no | 12 Mg–H, 5 Mg–N, 12 Ti–N, 20 Ti–Ti, 4 Ti–H | 1.32 | 2.591 | 2.062 | 2.062 |
| (201) | 180 | 123.9 | no | 13 Mg–H, 4 Mg–N, 12 Ti–N, 20 Ti–Ti, 4 Ti–H | 1.40 | 2.525 | 2.074 | 2.074 |
| (201) | 180 | 123.9 | no | 13 Mg–H, 4 Mg–N, 12 Ti–N, 20 Ti–Ti, 4 Ti–H | 1.17 | 2.506 | 2.077 | 2.077 |
| (110) | 120 | 117.7 | no | 12 Mg–H, 4 Mg–N, 12 Ti–N, 20 Ti–Ti, 4 Ti–H | 1.38 | 2.550 | 2.083 | 2.083 |
| (2 0 −1) | 120 | 117.8 | no | 12 Mg–H, 4 Ti–H, 12 Ti–N, 20 Ti–Ti, 4 Mg–N | 1.35 | 2.550 | 2.083 | 2.083 |
| (110) | 120 | 117.7 | no | 12 Mg–H, 4 Mg–N, 12 Ti–N, 20 Ti–Ti, 4 Ti–H | 1.20 | 2.541 | 2.087 | 2.087 |
| (2 0 −1) | 120 | 117.8 | no | 4 Ti–H, 12 Mg–H, 20 Ti–Ti, 12 Ti–N, 4 Mg–N | 1.19 | 2.541 | 2.089 | 2.089 |
| (112) | 180 | 129.8 | no | 5 Mg–N, 14 Ti–N, 14 Mg–H, 5 Ti–H, 22 Ti–Ti | 2.10 | 2.814 | 2.095 | 2.095 |
| (112) | 180 | 129.8 | no | 13 Mg–H, 5 Mg–N, 12 Ti–N, 20 Ti–Ti, 4 Ti–H | 1.28 | 2.502 | 2.115 | 2.115 |

A face's best cut is its lowest, though a tie within 5% goes to one with like sides, and then to the one with fewest atoms. The whole ranking took 7 minutes on a machine with 60 CPU cores.

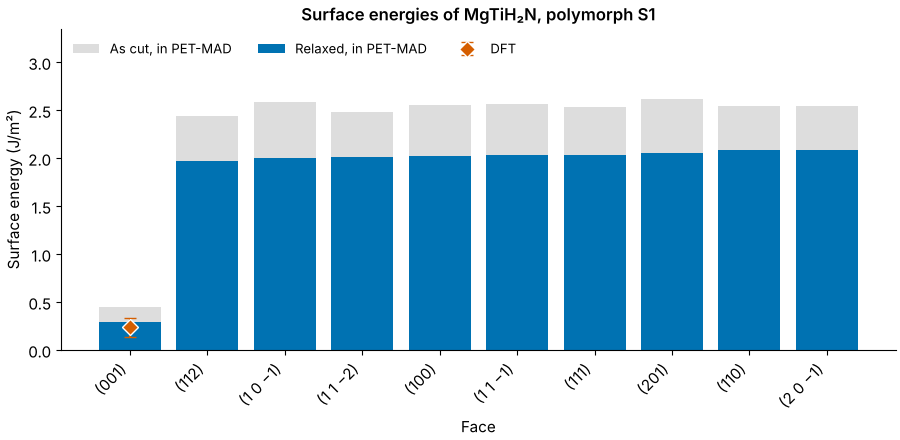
The energy of each face's best cut, before and after relaxing in PET-MAD, and in DFT for the faces that were run there, with their numerical errors where those are larger than the markers.

## The equilibrium shape

By Wulff's construction, the shape of least surface energy for its volume has each face at a distance from the centre in proportion to its γ. A face whose plane lies outside the others' doesn't appear. Where a slab's sides differ, both get their mean energy.

| Face | γ (J/m²) | Share of the area |
| --- | --- | --- |
| (001) | 0.288 | 77% |
| (112) | 1.976 | none |
| (1 0 −1) | 2.004 | 3% |
| (1 1 −2) | 2.015 | none |
| (100) | 2.024 | 5% |
| (1 1 −1) | 2.033 | 11% |
| (111) | 2.038 | 4% |
| (201) | 2.052 | none |
| (110) | 2.083 | none |
| (2 0 −1) | 2.083 | none |

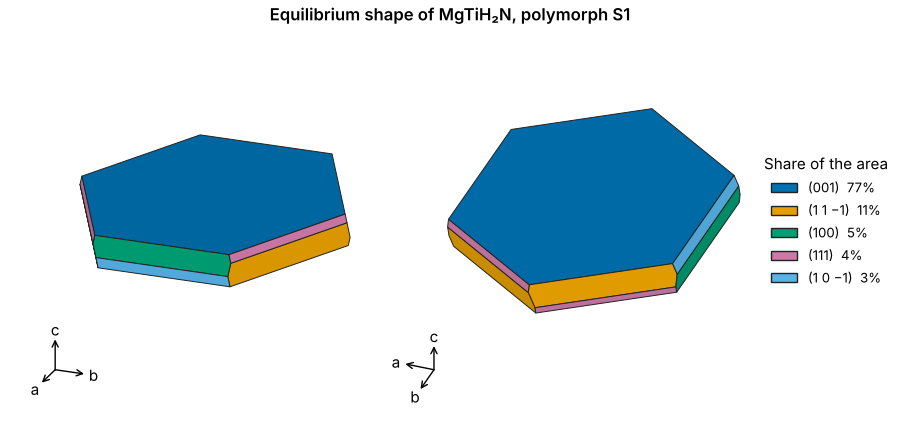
The equilibrium shape by Wulff's construction from PET-MAD's surface energies, seen from two directions. Faces that symmetry makes equal share a colour with their opposites, and the arrows are the cell's edges. It lacks (3 0 −1), (3 3 −1), (010), (3 1 −1), which gave no usable slab.

The mean over the area is Σ share × γ = 0.683 J/m², and the faces' spread about it is 107% of that. With the distances in units of γ, the shape has an area of 36.41 and a volume of 8.294, so its shape factor A/V^(2/3) is 8.89, against (36π)^(1/3) = 4.84 for a sphere. The crystal has 8.87 Å³ an atom, so a particle whose volume is that of a cube of side L has a surface energy per atom of 42.65 meV/Å² × 8.89 × 8.87 Å³/L, which is 67 meV for 5 nm, 17 meV for 20 nm and 3 meV for 100 nm.

## Slabs in DFT

The face (001) is calculated in r²SCAN+rVV10, in VASP with a 600 eV cutoff. As it is calculated here, without spin or U, the crystal is a metal, so its levels are smeared by a Gaussian of 0.1 eV, and the energies used are energy(sigma->0). Each run starts from PET-MAD's slab. After each DFT point, the next geometry is the least of PET-MAD's energy with its slope corrected to DFT's forces, within 0.2 Å.

### The (001) face

The slab has 60 atoms in 1 repeat of the crystal, and as cut is 20.7 Å thick between its outermost atoms, with 14.7 Å of vacuum. Its surface cell is 5.231 by 5.231 Å at 60.0°, with an area of 23.69 Å², and its k-mesh is 7×7×1. The cut breaks 1 Mg–H bond in each surface cell. For speed the projectors are applied in real space, here and in the crystal's run. Its two sides differ, so a dipole correction is applied, and the energy is the mean of the two. The 27 atoms nearest the middle are held.

The crystal itself is calculated first, in a cell with the same surface vectors and a 7×7×2 mesh, so that errors of the mesh cancel. VASP printed:

```
  FREE ENERGIE OF THE ION-ELECTRON SYSTEM (eV)
  ---------------------------------------------------
  free  energy   TOTEN  =      -472.89834307 eV

  energy  without entropy=     -472.87155976  energy(sigma->0) =     -472.88495142

 POSITION                                       TOTAL-FORCE (eV/Angst)
 -----------------------------------------------------------------------------------
      2.99923      2.20517      7.56276        -0.001942      0.002107      0.000082
      4.72958      2.22680     12.24806         0.000085      0.000693     -0.001056
      3.91876      0.61334      8.68354        -0.000999      0.001952     -0.000169
      3.03876      2.13705     10.32858         0.000261     -0.000575     -0.000177
      2.10176      0.74018     18.79280         0.000854     -0.002735      0.000082
      2.98617      2.22745      1.01755        -0.000590     -0.000315      0.000869
      1.18283      2.33235     19.91358         0.001191     -0.001841     -0.000169
      2.06253      0.80847     21.55862        -0.000367      0.000513     -0.000177
      0.38382      0.74000      7.56130        -0.001103     -0.002450      0.002408
      2.11453      0.71773     12.24759        -0.000567     -0.000353      0.000869
      3.73690      3.73819      8.68374         0.004160      0.000090     -0.001057
      0.42355      0.80864     10.32878         0.000554      0.000930     -0.000348
     -0.47469     -0.79247     18.79134        -0.002673      0.000270      0.002408
      0.37079      0.71776      0.90105         0.000032      0.000095      0.007321
      3.79824      0.61265     19.91378         0.002157      0.003558     -0.001057
     -0.39537     -0.79237     21.55882         0.001082      0.000015     -0.000348
      5.57554      3.73739      7.56229         0.001583      0.000573      0.002087
     -0.50046     -0.79263     12.13109         0.000098     -0.000020      0.007321
      1.30283      2.33206      8.68334        -0.001017     -0.002615      0.000494
      5.49678      3.73784     10.32899        -0.001202     -0.000036     -0.000635
      4.71674      2.20545     18.79233         0.001288      0.001085      0.002087
      5.60046      3.73784      1.01803         0.000642     -0.000273     -0.001056
      1.36358     -0.79246     19.91338        -0.002774      0.000426      0.000494
      4.67775      2.13701     21.55903        -0.000632     -0.001023     -0.000635
      1.23384     -0.79309     14.49034        -0.000991      0.005504     -0.005830
      4.72894      2.22883      5.60938        -0.002551     -0.000880     -0.015567
      3.86704      0.71753      3.26017        -0.002849      0.002948     -0.001698
      0.37179      0.71867     16.83969         0.000280      0.000196     -0.021019
      1.24721      2.23548     14.49021         0.001129     -0.003942     -0.001698
      2.11574      0.71764      5.60965         0.000310      0.000144     -0.021019
      3.85281      3.74568      3.26015         0.000828      0.001361     -0.002322
      2.98520     -0.79263     16.84263         0.002702      0.003304     -0.013399
      3.86268      0.70929     14.49019         0.001593      0.000036     -0.002322
      2.11336      3.73657      5.61259         0.004213      0.000688     -0.013399
      1.23741      2.22001      3.26030         0.004271     -0.003610     -0.005830
      2.98698      2.22640     16.83942        -0.002038     -0.001769     -0.015567
      4.72985      2.22790      9.41443         0.000038     -0.000274      0.004688
      2.99684      2.20879     13.21751         0.002152     -0.000330     -0.000554
      0.37151      0.71768     20.64445        -0.000630      0.000016      0.002957
      4.71862      2.24617      1.98747         0.000790      0.002029     -0.000554
      2.11475      0.71790      9.41441        -0.000301     -0.000553      0.002957
      0.38188      0.73564     13.21764        -0.002012      0.002832     -0.003164
      2.98689     -0.79220     21.18361         0.001159     -0.000188     -0.004036
      2.13549      0.71790      1.98760         0.001447     -0.003158     -0.003164
      2.11459      3.73783      9.95357         0.000417      0.001097     -0.004036
      2.96496     -0.79263     13.21362        -0.002428      0.000150      0.000022
      2.98663      2.22766     20.64447        -0.000219      0.000170      0.004688
      2.10325      3.71905      1.98358        -0.001084     -0.002178      0.000022
      2.11711      0.71269     15.67141        -0.002257      0.003295      0.003894
      3.86156      0.71267      6.82162        -0.006055      0.013028      0.011127
      2.98309      2.23220      4.44137         0.001725     -0.003602      0.003894
      1.24026      2.23315     18.05166         0.008256     -0.011757      0.011127
     -0.50642     -0.79225     15.65746         0.008665     -0.004663      0.002155
      3.85172      3.73837      6.82164         0.010807     -0.001678      0.012286
      0.36815      0.71241      4.42742         0.000293      0.009835      0.002155
      3.85580      0.71201     18.05168         0.003949      0.010199      0.012286
      4.73253      2.23231     15.67116        -0.005950     -0.002829      0.003937
      1.24501      2.23177      6.82137        -0.007609     -0.010326      0.016702
      5.60671      3.73764      4.44112        -0.005425     -0.003739      0.003937
      1.24782     -0.79239     18.05141        -0.012747     -0.001428      0.016702
 -----------------------------------------------------------------------------------
    total drift:                               -0.005278     -0.003463      0.006024
```

Its 60 atoms have −472.8850 eV, or −7.88142 eV each, and its largest force is 0.021 eV/Å. Those leftover forces are taken off the slab's, and the work that they do is added back to its energy, so that only the face moves the atoms.

The slab's point 1:

```
       N       E                     dE             d eps       ncg     rms          rms(c)
DAV:   1    -0.473054578462E+03   -0.47305E+03   -0.11643E+01 16065   0.195E+01    0.488E+00
DAV:   2    -0.474210896407E+03   -0.11563E+01   -0.35882E+01 18165   0.138E+01    0.744E+00
DAV:   3    -0.472238014497E+03    0.19729E+01   -0.23163E+01 18210   0.950E+00    0.205E+00
DAV:   4    -0.472189955847E+03    0.48059E-01   -0.76937E-01 17685   0.420E+00    0.104E+00
DAV:   5    -0.472185907689E+03    0.40482E-02   -0.78498E-02 17580   0.140E+00    0.748E-01
DAV:   6    -0.472174910751E+03    0.10997E-01   -0.48976E-02 18045   0.921E-01    0.388E-01
DAV:   7    -0.472172508051E+03    0.24027E-02   -0.15459E-02 18075   0.894E-01    0.223E-01
DAV:   8    -0.472172189367E+03    0.31868E-03   -0.48543E-03 17985   0.364E-01    0.185E-01
DAV:   9    -0.472171218243E+03    0.97112E-03   -0.23790E-03 17370   0.261E-01    0.940E-02
DAV:  10    -0.472171236865E+03   -0.18622E-04   -0.13146E-03 17535   0.158E-01    0.920E-02
DAV:  11    -0.472171264263E+03   -0.27397E-04   -0.43940E-04 12960   0.913E-02    0.543E-02
DAV:  12    -0.472171515083E+03   -0.25082E-03   -0.61600E-04 13260   0.109E-01    0.357E-02
DAV:  13    -0.472171734414E+03   -0.21933E-03   -0.37320E-04 11670   0.743E-02    0.353E-02
DAV:  14    -0.472171942403E+03   -0.20799E-03   -0.62721E-04 13005   0.834E-02    0.242E-02
DAV:  15    -0.472172088338E+03   -0.14594E-03   -0.36729E-04 13575   0.608E-02    0.174E-02
DAV:  16    -0.472172154631E+03   -0.66293E-04   -0.14327E-04 13170   0.434E-02    0.112E-02
DAV:  17    -0.472172180290E+03   -0.25659E-04   -0.90100E-05 13215   0.364E-02    0.103E-02
DAV:  18    -0.472172167831E+03    0.12459E-04   -0.54081E-05 12975   0.272E-02
   1 F= -.47217217E+03 E0= -.47215939E+03  d E =-.255643E-01

  FREE ENERGIE OF THE ION-ELECTRON SYSTEM (eV)
  ---------------------------------------------------
  free  energy   TOTEN  =      -472.17216783 eV

  energy  without entropy=     -472.14660349  energy(sigma->0) =     -472.15938566

 dipolmoment           0.000000      0.000000     -0.259917 electrons x Angstroem

 POSITION                                       TOTAL-FORCE (eV/Angst)
 -----------------------------------------------------------------------------------
      5.60170      0.71758      7.48992        -0.003776     -0.000888     -0.036094
      2.98514      2.22752      7.45802         0.000950     -0.002612      0.073427
      5.59962      3.73737      7.45813         0.000987     -0.001491      0.072729
      5.61438      0.74000     14.01024        -0.002339     -0.003964      0.004883
      5.57554      3.73739     14.01123         0.002217      0.000764      0.000681
      2.99923      2.20517     14.01170        -0.002729      0.003306     -0.001262
      6.53339      2.33206     15.13228         0.000367     -0.000138      0.013953
      3.91876      0.61334     15.13248         0.001008     -0.001873      0.014116
      3.73690      3.73819     15.13269        -0.000146      0.000036      0.013126
      3.03876      2.13705     16.77753        -0.000877      0.001109      0.022102
      5.65411      0.80864     16.77773        -0.000526     -0.000859      0.022330
      5.49678      3.73784     16.77793         0.000772     -0.000002      0.021920
      7.34499      3.73739     18.58004         0.000762     -0.000112      0.040138
      2.11453      0.71773     18.69654        -0.001308      0.000598      0.025719
      4.72958      2.22680     18.69701        -0.000803     -0.000197      0.023812
      7.34086      3.73786     25.23200         0.028528     -0.000651      0.032461
      4.73249      2.23166     25.23355        -0.014755     -0.026203      0.029696
      2.11761      0.71374     25.23350        -0.015943      0.024317      0.027930
      3.85232      3.73874     26.37027         0.028589     -0.001679      0.196462
      6.47755      2.22241     26.37055        -0.018536      0.030382      0.195010
      3.86124      0.72437     26.37071        -0.013484     -0.029311      0.192155
      2.11917      0.71028     28.11930        -0.021738      0.041694     -0.046168
      7.33386      3.73888     28.11901         0.054827     -0.000303     -0.045474
      4.73567      2.23841     28.12037        -0.026351     -0.045740     -0.049851
      3.85701      3.73788      9.73422         0.008638     -0.016702      0.052533
      3.85818      0.71715      9.73383        -0.021976      0.004787      0.055017
      6.47191      2.22664      9.73427         0.011669      0.012783      0.050705
      4.72874      2.22868     12.06292         0.007486     -0.018667     -0.039933
      2.11529      0.71765     12.06315        -0.016579     -0.002753     -0.044145
      7.34366      3.73649     12.06586         0.013404      0.014990     -0.065997
      3.86268      0.70929     20.93913        -0.006459     -0.016836      0.080884
      6.47777      2.23548     20.93916        -0.007678      0.012281      0.083261
      3.84873      3.73693     20.93929         0.014193      0.007122      0.082443
      2.98710      2.22662     23.28768        -0.002412     -0.001705      0.002091
      5.60263      0.71861     23.28796        -0.001751     -0.001550     -0.002510
      5.60021      3.73726     23.29104         0.006929      0.002263     -0.049766
      7.34343      3.73619      8.39684        -0.001676     -0.004021     -0.175701
      4.72834      2.22732      8.40045        -0.001054      0.011173     -0.173683
      2.11398      0.71693      8.40016         0.008453      0.003005     -0.172515
      2.11475      0.71790     15.86336        -0.000500      0.000091     -0.047524
      4.72985      2.22790     15.86338        -0.001069     -0.000864     -0.049128
      7.34515      3.73783     16.40251         0.001403     -0.000978     -0.068266
      5.57986      3.73739     19.66257         0.000323     -0.000590     -0.045398
      2.99684      2.20879     19.66646         0.000920     -0.000830     -0.047971
      5.61244      0.73564     19.66659        -0.000848      0.001596     -0.045843
      5.60173      0.71851     27.19822         0.000813      0.003336     -0.140404
      2.98697      2.22928     27.19848        -0.002551     -0.002870     -0.139853
      5.60181      3.73905     27.21152        -0.000398     -0.002711     -0.227552
      5.59853      0.71242     10.87736         0.000148      0.012503     -0.060902
      5.60594      3.73757     10.87826        -0.004792     -0.002594     -0.065568
      2.98283      2.23200     10.87839         0.004117     -0.007104     -0.066482
      6.47557      2.23177     13.27032        -0.010032     -0.012764      0.209363
      3.86156      0.71267     13.27057        -0.028980      0.028163      0.205872
      3.85172      3.73837     13.27059         0.034012     -0.013441      0.206601
      7.33904      3.73778     22.10641         0.094028     -0.005839     -0.028755
      4.73253      2.23231     22.12011        -0.045984     -0.076989     -0.020254
      2.11711      0.71269     22.12035        -0.041964      0.078385     -0.019978
      3.85826      3.73728     24.50086        -0.049283      0.006426     -0.025738
      6.47381      2.22852     24.50136         0.024219     -0.033547     -0.033676
      3.85880      0.71651     24.50027         0.019536      0.038268     -0.015028
 -----------------------------------------------------------------------------------
    total drift:                                0.002847     -0.002609      0.009204
```

The slab's point 2, which is its lowest:

```
       N       E                     dE             d eps       ncg     rms          rms(c)
DAV:   1    -0.471973773039E+03   -0.47197E+03   -0.24130E+01 13485   0.388E+01    0.971E-01
DAV:   2    -0.472212249931E+03   -0.23848E+00   -0.20796E+00 16545   0.566E+00    0.947E-01
DAV:   3    -0.472202007733E+03    0.10242E-01   -0.25214E-01 18555   0.226E+00    0.588E-01
DAV:   4    -0.472199613199E+03    0.23945E-02   -0.12817E-02 18645   0.730E-01    0.489E-01
DAV:   5    -0.472197831378E+03    0.17818E-02   -0.85463E-03 18645   0.396E-01    0.298E-01
DAV:   6    -0.472197756546E+03    0.74832E-04   -0.51398E-03 16815   0.288E-01    0.132E-01
DAV:   7    -0.472197889659E+03   -0.13311E-03   -0.13101E-03 17265   0.205E-01    0.764E-02
DAV:   8    -0.472197940110E+03   -0.50451E-04   -0.37647E-04 16740   0.997E-02    0.497E-02
DAV:   9    -0.472197940371E+03   -0.26147E-06   -0.53822E-05 11220   0.617E-02
   1 F= -.47219794E+03 E0= -.47218538E+03  d E =-.251227E-01

  FREE ENERGIE OF THE ION-ELECTRON SYSTEM (eV)
  ---------------------------------------------------
  free  energy   TOTEN  =      -472.19794037 eV

  energy  without entropy=     -472.17281766  energy(sigma->0) =     -472.18537901

 dipolmoment           0.000000      0.000000     -0.229056 electrons x Angstroem

 POSITION                                       TOTAL-FORCE (eV/Angst)
 -----------------------------------------------------------------------------------
      5.60097      0.71849      7.44333         0.000264      0.000428      0.009277
      2.98564      2.22787      7.44491        -0.000604      0.000259      0.004792
      5.59986      3.73825      7.44550         0.000746      0.000599      0.002932
      5.61438      0.74000     14.01024        -0.002633     -0.004690     -0.008350
      5.57554      3.73739     14.01123         0.003371      0.001006     -0.014437
      2.99923      2.20517     14.01170        -0.003102      0.004253     -0.016442
      6.53339      2.33206     15.13228         0.000053     -0.000424      0.008490
      3.91876      0.61334     15.13248         0.000671     -0.001386      0.008508
      3.73690      3.73819     15.13269         0.000235      0.000039      0.007528
      3.03876      2.13705     16.77753        -0.000985      0.001355      0.020492
      5.65411      0.80864     16.77773        -0.000638     -0.000936      0.020585
      5.49678      3.73784     16.77793         0.000924      0.000089      0.020319
      7.34499      3.73739     18.58004         0.000575     -0.000007      0.038032
      2.11453      0.71773     18.69654        -0.001240      0.000484      0.023932
      4.72958      2.22680     18.69701        -0.000692      0.000127      0.022021
      7.34816      3.73789     25.23583        -0.007454     -0.000353      0.007160
      4.72817      2.22553     25.23685         0.003828      0.005121      0.006475
      2.11342      0.72084     25.23713         0.002844     -0.007186      0.004932
      3.86153      3.73800     26.37236        -0.002098      0.000828     -0.010525
      6.47133      2.23104     26.37256         0.000676     -0.000417     -0.011017
      3.85680      0.71379     26.37284         0.001219      0.003263     -0.012848
      2.11311      0.72125     28.06900         0.003690     -0.007403      0.000762
      7.34895      3.73746     28.06901        -0.008409     -0.000022      0.000985
      4.72773      2.22452     28.06912         0.004277      0.007442      0.000356
      3.85739      3.73781      9.71405         0.001042      0.002383     -0.018979
      3.85750      0.71803      9.71389        -0.001604      0.003330     -0.015868
      6.47214      2.22777      9.71419         0.005057     -0.003970     -0.021731
      4.72945      2.22779     12.05031        -0.002534     -0.000950     -0.008295
      2.11428      0.71767     12.05059         0.000897      0.000464     -0.013392
      7.34432      3.73757     12.05117         0.004612      0.000753      0.000738
      3.86268      0.70929     20.93913        -0.006029     -0.014098      0.076974
      6.47777      2.23548     20.93916        -0.007063      0.010788      0.079490
      3.84873      3.73693     20.93929         0.012226      0.007875      0.078617
      2.98701      2.22675     23.28825        -0.002699     -0.001176     -0.035326
      5.60224      0.71874     23.28856         0.001102      0.000042     -0.040922
      5.60034      3.73752     23.28808         0.002372      0.003203     -0.039192
      7.34422      3.73824      8.36175        -0.001420     -0.000019      0.011740
      4.72901      2.22827      8.36573        -0.001149     -0.001167      0.010399
      2.11346      0.71871      8.36612         0.003945     -0.004766      0.005853
      2.11475      0.71790     15.86336        -0.000582      0.000181     -0.049012
      4.72985      2.22790     15.86338        -0.001050     -0.000831     -0.050626
      7.34515      3.73783     16.40251         0.001346     -0.000923     -0.067861
      5.57986      3.73739     19.66257         0.000271     -0.000463     -0.043190
      2.99684      2.20879     19.66646         0.000982     -0.000879     -0.045253
      5.61244      0.73564     19.66659        -0.000868      0.001753     -0.043147
      5.60187      0.71767     27.15764        -0.001201      0.000442      0.003873
      2.98639      2.22767     27.15591         0.000694      0.000225      0.005788
      5.60136      3.73768     27.16682         0.000529      0.000279      0.007372
      5.59878      0.71299     10.85856        -0.001930      0.008020      0.036089
      5.60608      3.73795     10.85911        -0.003842     -0.003715      0.034516
      2.98328      2.23219     10.85917         0.000603     -0.003914      0.035424
      6.47557      2.23177     13.27032        -0.003720     -0.002440      0.012084
      3.86156      0.71267     13.27057        -0.026228      0.021552      0.009482
      3.85172      3.73837     13.27059         0.027193     -0.014476      0.009611
      7.33904      3.73778     22.10641         0.080928     -0.003209     -0.040432
      4.73253      2.23231     22.12011        -0.041298     -0.067150     -0.031367
      2.11711      0.71269     22.12035        -0.035525      0.068642     -0.031314
      3.85764      3.73794     24.49801        -0.007176     -0.002738      0.017818
      6.47355      2.22909     24.49832         0.005214     -0.009031      0.012796
      3.85860      0.71680     24.49830         0.001387      0.003512      0.013283
 -----------------------------------------------------------------------------------
    total drift:                                0.004132     -0.008236      0.026998
```

The whole job in r²SCAN+rVV10, with the crystal's run, took 70 minutes on a machine with 60 CPU cores. For each point the relaxation's driver returned the following. Its force is the largest on a free atom, after the crystal's are taken off.

| Point | Energy (eV) | Work added back (eV) | Largest force (eV/Å) | Surface energy (J/m²) | Expected further fall (J/m²) | Electronic cycles |
| --- | --- | --- | --- | --- | --- | --- |
| 1 | −472.1594 | 0.0035 | 0.227 | 0.2465 | 0.0094 | 18 |
| 2 | −472.1854 | 0.0036 | 0.034 | 0.2377 | 0.0001 | 9 |

At the lowest point, γ = (E_slab + W − N e_crystal)/2A = (−472.1854 + (0.0036) − 60 × (−7.88142))/(2 × 23.69) = 0.01484 eV/Å², or 0.238 J/m². PET-MAD gave 0.288. The largest force on a held atom is 0.09 eV/Å. The relaxation ends here, since the forces on free atoms are under 0.04 eV/Å.

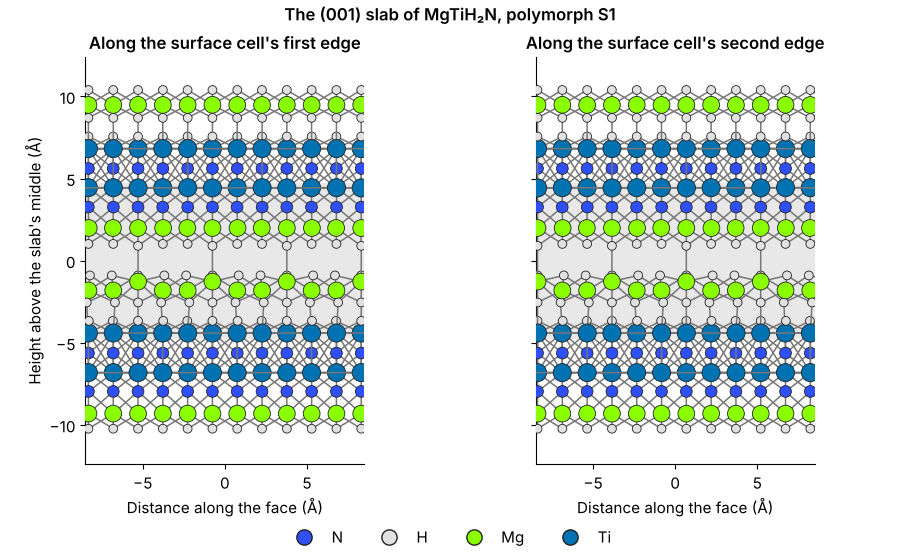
The (001) slab at its lowest point in DFT, seen edge on from two directions, with vacuum above and below. The grey band spans the atoms that were held where the crystal has them.

To test the thickness, the same cut is relaxed in PET-MAD with more repeats and a deeper skin of free atoms, in the cut's own symmetry. It returned:

| Atoms | Thickness (Å) | Energy (eV) | Crystal's energy per atom (eV) | γ (J/m²) |
| --- | --- | --- | --- | --- |
| 60 | 20.66 | −360.8081 | −6.027669 | 0.2881 |
| 120 | 43.12 | −722.7315 | −6.027669 | 0.1991 |
| 180 | 65.58 | −1084.4154 | −6.027669 | 0.1910 |

To test the mesh, the first point is run again on 10×10×1, with the crystal on 10×10×2. The crystal's energy and then the slab's:

```
  FREE ENERGIE OF THE ION-ELECTRON SYSTEM (eV)
  ---------------------------------------------------
  free  energy   TOTEN  =      -472.90164865 eV

  energy  without entropy=     -472.87709249  energy(sigma->0) =     -472.88937057

  FREE ENERGIE OF THE ION-ELECTRON SYSTEM (eV)
  ---------------------------------------------------
  free  energy   TOTEN  =      -472.17396946 eV

  energy  without entropy=     -472.14864944  energy(sigma->0) =     -472.16130945
```

With 0.0031 eV of work added back, they give 0.2472 J/m² against 0.2465, a change of +0.0007.

Once relaxed it has H outermost. The atom that moved most is Mg 48, by 0.47 Å. The atoms are numbered in the order of VASP's output. In the table x and y lie in the face and z is the height above the slab's middle, all in Å. The move is from the atom's place in the crystal, and a positive outward move is away from the middle. Neighbours are counted out to the bonds' cutoffs.

| Atom | x | y | z | Move | Outward | Neighbours in the crystal, as cut and relaxed |
| --- | --- | --- | --- | --- | --- | --- |
| H 1 | 5.601 | 0.718 | −10.236 | 0.093 | −0.093 | 4, 3, 3 |
| H 2 | 2.986 | 2.228 | −10.234 | 0.022 | +0.022 | 3, 3, 3 |
| H 3 | 5.600 | 3.738 | −10.233 | 0.021 | +0.021 | 3, 3, 3 |
| H 4 | 5.614 | 0.740 | −3.669 | held |  | 3, 3, 3 |
| H 5 | 5.576 | 3.737 | −3.668 | held |  | 3, 3, 3 |
| H 6 | 2.999 | 2.205 | −3.667 | held |  | 3, 3, 3 |
| H 7 | 6.533 | 2.332 | −2.547 | held |  | 4, 4, 4 |
| H 8 | 3.919 | 0.613 | −2.547 | held |  | 4, 4, 4 |
| H 9 | 3.737 | 3.738 | −2.546 | held |  | 4, 4, 4 |
| H 10 | 3.039 | 2.137 | −0.901 | held |  | 3, 3, 3 |
| H 11 | 5.654 | 0.809 | −0.901 | held |  | 3, 3, 3 |
| H 12 | 5.497 | 3.738 | −0.901 | held |  | 3, 3, 3 |
| H 13 | 7.345 | 3.737 | 0.901 | held |  | 4, 4, 4 |
| H 14 | 2.115 | 0.718 | 1.018 | held |  | 3, 3, 3 |
| H 15 | 4.730 | 2.227 | 1.018 | held |  | 3, 3, 3 |
| H 16 | 7.348 | 3.738 | 7.557 | 0.023 | −0.004 | 3, 3, 3 |
| H 17 | 4.728 | 2.226 | 7.558 | 0.024 | −0.004 | 3, 3, 3 |
| H 18 | 2.113 | 0.721 | 7.558 | 0.023 | −0.005 | 3, 3, 3 |
| H 19 | 3.862 | 3.738 | 8.693 | 0.117 | +0.010 | 4, 4, 4 |
| H 20 | 6.471 | 2.231 | 8.694 | 0.117 | +0.010 | 4, 4, 4 |
| H 21 | 3.857 | 0.714 | 8.694 | 0.117 | +0.010 | 4, 4, 4 |
| H 22 | 2.113 | 0.721 | 10.390 | 0.118 | +0.061 | 3, 3, 3 |
| H 23 | 2.118 | 3.737 | 10.390 | 0.118 | +0.061 | 3, 3, 3 |
| H 24 | 4.728 | 2.225 | 10.390 | 0.118 | +0.061 | 3, 3, 3 |
| N 25 | 3.857 | 3.738 | −7.965 | 0.010 | −0.005 | 6, 6, 6 |
| N 26 | 3.857 | 0.718 | −7.965 | 0.011 | −0.005 | 6, 6, 6 |
| N 27 | 6.472 | 2.228 | −7.965 | 0.010 | −0.005 | 6, 6, 6 |
| N 28 | 4.729 | 2.228 | −5.629 | 0.008 | +0.008 | 6, 6, 6 |
| N 29 | 2.114 | 0.718 | −5.628 | 0.008 | +0.008 | 6, 6, 6 |
| N 30 | 7.344 | 3.738 | −5.628 | 0.010 | +0.010 | 6, 6, 6 |
| N 31 | 3.863 | 0.709 | 3.260 | held |  | 6, 6, 6 |
| N 32 | 6.478 | 2.235 | 3.260 | held |  | 6, 6, 6 |
| N 33 | 3.849 | 3.737 | 3.260 | held |  | 6, 6, 6 |
| N 34 | 2.987 | 2.227 | 5.609 | 0.000 | 0.000 | 6, 6, 6 |
| N 35 | 5.602 | 0.719 | 5.610 | 0.000 | 0.000 | 6, 6, 6 |
| N 36 | 5.600 | 3.738 | 5.609 | 0.004 | −0.003 | 6, 6, 6 |
| Mg 37 | 7.344 | 3.738 | −9.317 | 0.074 | +0.071 | 6, 6, 6 |
| Mg 38 | 4.729 | 2.228 | −9.313 | 0.074 | +0.071 | 6, 6, 6 |
| Mg 39 | 2.113 | 0.719 | −9.313 | 0.074 | +0.070 | 6, 6, 6 |
| Mg 40 | 2.115 | 0.718 | −1.816 | held |  | 6, 6, 6 |
| Mg 41 | 4.730 | 2.228 | −1.816 | held |  | 6, 6, 6 |
| Mg 42 | 7.345 | 3.738 | −1.276 | held |  | 7, 7, 7 |
| Mg 43 | 5.580 | 3.737 | 1.984 | held |  | 6, 6, 6 |
| Mg 44 | 2.997 | 2.209 | 1.987 | held |  | 6, 6, 6 |
| Mg 45 | 5.612 | 0.736 | 1.988 | held |  | 6, 6, 6 |
| Mg 46 | 5.602 | 0.718 | 9.479 | 0.064 | +0.064 | 6, 6, 6 |
| Mg 47 | 2.986 | 2.228 | 9.477 | 0.062 | +0.062 | 6, 6, 6 |
| Mg 48 | 5.601 | 3.738 | 9.488 | 0.466 | −0.466 | 7, 6, 6 |
| Ti 49 | 5.599 | 0.713 | −6.820 | 0.018 | +0.018 | 15, 15, 15 |
| Ti 50 | 5.606 | 3.738 | −6.820 | 0.031 | +0.031 | 15, 15, 15 |
| Ti 51 | 2.983 | 2.232 | −6.820 | 0.031 | +0.031 | 15, 15, 15 |
| Ti 52 | 6.476 | 2.232 | −4.409 | held |  | 16, 16, 16 |
| Ti 53 | 3.862 | 0.713 | −4.408 | held |  | 16, 16, 16 |
| Ti 54 | 3.852 | 3.738 | −4.408 | held |  | 16, 16, 16 |
| Ti 55 | 7.339 | 3.738 | 4.427 | held |  | 15, 15, 15 |
| Ti 56 | 4.733 | 2.232 | 4.441 | held |  | 15, 15, 15 |
| Ti 57 | 2.117 | 0.713 | 4.441 | held |  | 15, 15, 15 |
| Ti 58 | 3.858 | 3.738 | 6.819 | 0.006 | −0.002 | 16, 16, 16 |
| Ti 59 | 6.474 | 2.229 | 6.819 | 0.005 | −0.002 | 16, 16, 16 |
| Ti 60 | 3.859 | 0.717 | 6.819 | 0.006 | −0.002 | 16, 16, 16 |

These are the cut slab's bonds that have an atom within 2 Å of the outermost ones, with the same pairs of atoms after relaxing.

| Bond | Count | Mean and range as cut (Å) | Relaxed (Å) |
| --- | --- | --- | --- |
| Mg–H | 27 | 1.971 (1.89 to 2.07) | 1.950 (1.91 to 1.97) |
| Mg–N | 9 | 2.160 (2.15 to 2.17) | 2.205 (2.20 to 2.21) |
| Ti–H | 3 | 1.866 (1.87) | 1.874 (1.87) |

The surface stress f is the face's pull on the crystal along it. VASP printed these stresses for the slab's lowest point and then for the crystal, where a negative one is tension. x and y are those of the coordinates above, in which the surface cell's edges are (5.231, 0.000) and (2.615, 4.530) Å.

```
  Direction    XX          YY          ZZ          XY          YZ          ZX
  in kB      -8.79264    -8.84419    -6.67103     0.06468    -0.00312    -0.05888

  Direction    XX          YY          ZZ          XY          YZ          ZX
  in kB     -10.36225   -10.45965    -8.67385     0.08436    -0.02451    -0.04245
```

With the slab's cell of 837.8 Å³, and the 532.2 Å³ that its atoms fill in the crystal, f = −0.01 (σ_slab V_slab − σ_crystal V_crystal)/2A in N/m. So f_xx = −0.01 × (−8.793 × 837.8 − (−10.362) × 532.2)/(2 × 23.69) = 0.39 N/m, and likewise f_yy = 0.39 and f_xy = 0.00. Its principal values are 0.39 and 0.39 N/m. A positive value means that the face would shrink, and each is the mean of the slab's two sides.

At point 1, one step from the lowest, the slab's stress was:

```
  Direction    XX          YY          ZZ          XY          YZ          ZX
  in kB      -8.64081    -8.69942    -4.22990     0.05066    -0.08425    -0.06593
```

That step changes a principal value by at most 0.03 N/m.

At the starting geometry the slab's stress and the crystal's on the finer mesh were:

```
  Direction    XX          YY          ZZ          XY          YZ          ZX
  in kB      -8.59673    -8.65399    -4.28158     0.05011    -0.08425    -0.06589

  Direction    XX          YY          ZZ          XY          YZ          ZX
  in kB     -10.41780   -10.51533    -8.57733     0.08448    -0.02514    -0.04354
```

There f_xx, f_yy and f_xy are 0.36, 0.36 and 0.00 N/m on the usual mesh, and 0.35, 0.35 and 0.00 on the finer. The largest change of a principal value is 0.01 N/m.

The error bar of this face's principal stresses, in N/m, is 0.028 for the last step and 0.014 for the mesh, which combine as √(0.028² + 0.014²) = 0.031. It leaves out the thickness and the held atoms.

By Tersoff and Hamann's rule, an STM's current follows the density of the states between the Fermi level and the bias, at the tip. The tip is set to follow the density that those states have on average 2.5 Å above the outermost atom, or 8 times their largest near 5 Å if that is more. From VASP's partial densities the program returned:

| States | Window on the slab's zero (eV) | Levels in it | Density followed (e/Å³) | Lowest and highest tip (Å) | Corrugation (Å) |
| --- | --- | --- | --- | --- | --- |
| filled | 2.57 to 3.08 | 29 | 6.31e−06 | 2.46 and 2.55 | 0.09 |
| empty | 3.12 to 3.63 | 68 | 1.77e−05 | 2.13 and 2.25 | 0.12 |

The tip is kept between −2.0 and 5 Å. An image that rests on few levels depends on the k-mesh.

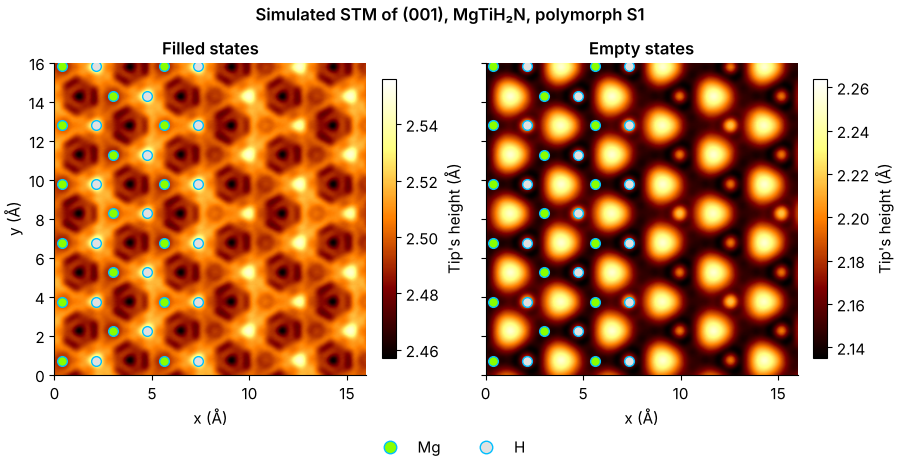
The (001) slab's upper side in a simulated constant-current STM, from its filled and empty states within 0.5 eV of its highest filled and lowest empty levels. Heights are from the outermost atom, and the atoms within 1.2 Å of that are marked in the left half.

## What the slabs give

| Face | DFT (J/m²) | PET-MAD (J/m²) | Ratio | 2γ in DFT (meV/Å²) |
| --- | --- | --- | --- | --- |
| (001) | 0.238 | 0.288 | 0.83 | 29.7 |

The errors of (001) in J/m² are 0.000 for further relaxation, 0.097 for the thickness and 0.001 for the mesh, which combine as √(0.000² + 0.097² + 0.001²) = 0.097. The error bars cover further relaxation, the thickness and the mesh. They don't cover the functional's own error.

The least work that parts the crystal along (001) is that of making two faces, 2γ = 0.475 J/m². A real crack takes more.

## Result

The one face calculated in r²SCAN+rVV10, (001), has 0.24 ± 0.10 J/m², with H outermost. Its cut breaks 1 Mg–H bond in each surface cell. Making two such faces takes 2γ = 0.48 J/m², or 30 meV/Å². PET-MAD gives 0.29 for it. The error bars cover further relaxation, the thickness and the mesh. They don't cover the functional's own error. In PET-MAD the 10 faces run from 0.29 to 2.08 J/m².

By PET-MAD's energies the equilibrium crystal has the most area on (001) (77% of its area), (1 1 −1) (11%) and (100) (5%), with a mean of 0.68 J/m².

## Limits

The faces are clean, in vacuum and at 0 K, and have the crystal's own composition. A rearrangement that one shake missed, a reconstruction in a larger cell, another termination or adsorbed molecules could lower them. The two sides of (001) differ, so its energy is their mean. The shape lacks (3 0 −1), (3 3 −1), (010) and (3 1 −1), which gave no usable slab and might take a share of it. In PET-MAD an atom moves over 2 Å on (112), which may be a reaction. DFT didn't check that, and the ranking depends on it.


The potential's γ falls with the slab's thickness, on (001) from 0.29 J/m² at 60 atoms to 0.19 at 180, probably as DFT's crystal
  isn't at the potential's own minimum. So its γ are probably too low, and its ranking is rough.